# Inelastic neutron scattering: Zn5Fe5Co5Br24O3, polymorph F1

The nominal charges in Zn5Fe5Co5Br24O3 are Zn +2, Fe +2, Co +2, Br -1 and O -2.

The phonons here are calculated in the learned interatomic potential that was used for the structure search.

A neutron that creates a phonon loses that phonon's energy, so the scattering at each momentum transfer Q maps the spectrum. For one mode of angular frequency ω and eigenvector e, the strength is |Σ b·exp(−Q·U·Q/2)·(Q·e)/√m|²·(n + 1)·ħ/(2ω). Σ runs over the primitive cell's N atoms, b is the natural element's coherent scattering length in pymatgen's table, U the atom's mean square displacement, m its mass and n the mode's occupation. The dynamical matrix is taken at Q with the atoms' positions in its phases, so e already holds the phase factor through which the atoms interfere. S(Q, E) is the sum of the strengths in an energy bin, averaged over the directions of Q, and divided by N and by the bin's width. Modes under 0.1 THz are left out.

Polymorph F1 is an ensemble of orderings. This covers ordering F1-431 (P1, 42 atoms) and ordering F1-1 (P1, 42 atoms), which stand for 66% and 30% of its weight at 300 K, each for itself and for any uncalculated orderings that are assigned to it.

## Ordering F1-431

The phonons are the learned potential's, from a supercell of 1680 atoms. In each of 40 shells of Q, 0.25 1/Å thick, 100 vectors were drawn at random. The table gives S(Q, E) in thousandths of fm² per meV and atom, averaged over ranges of Q in 1/Å. Empty rows are skipped. Below the optical modes the scattering comes from few of the vectors, and is the least sure. Warming fills the low modes, but its thermal factor also weakens every one-phonon line, so the warm spectrum can lie under the cold one at high energies.

| Energy (meV) | 20 K, Q 0 to 2 | 20 K, Q 2 to 4 | 20 K, Q 4 to 6 | 20 K, Q 6 to 8 | 20 K, Q 8 to 10 | 300 K, Q 2 to 10 |
| --- | --- | --- | --- | --- | --- | --- |
| 0.0 to 1.9 | 1.1 | 35.3 | 43.5 | 91.3 | 106.4 | 410.4 |
| 1.9 to 3.8 | 2.6 | 45.3 | 89.2 | 150.8 | 222.0 | 502.1 |
| 3.8 to 5.7 | 4.0 | 59.3 | 121.2 | 241.0 | 347.9 | 503.2 |
| 5.7 to 7.6 | 3.8 | 52.7 | 112.9 | 219.6 | 318.1 | 364.0 |
| 7.6 to 9.5 | 4.4 | 70.4 | 167.0 | 280.9 | 427.0 | 405.9 |
| 9.5 to 11.4 | 3.8 | 50.3 | 118.2 | 226.9 | 348.4 | 278.4 |
| 11.4 to 13.3 | 5.2 | 58.4 | 148.0 | 256.0 | 405.6 | 290.3 |
| 13.3 to 15.2 | 3.7 | 39.4 | 104.5 | 179.9 | 274.3 | 179.9 |
| 15.2 to 17.0 | 2.9 | 26.5 | 66.7 | 128.0 | 182.5 | 112.5 |
| 17.0 to 18.9 | 3.3 | 16.2 | 43.8 | 81.6 | 122.7 | 66.4 |
| 18.9 to 20.8 | 7.7 | 36.6 | 103.8 | 193.5 | 291.4 | 149.9 |
| 20.8 to 22.7 | 4.2 | 17.5 | 48.3 | 95.6 | 143.4 | 66.9 |
| 22.7 to 24.6 | 2.2 | 10.0 | 25.8 | 51.6 | 78.2 | 34.5 |
| 24.6 to 26.5 | 3.3 | 13.6 | 39.9 | 75.9 | 113.4 | 49.1 |
| 26.5 to 28.4 | 1.9 | 8.1 | 23.9 | 46.6 | 65.5 | 28.5 |
| 28.4 to 30.3 | 0.8 | 3.2 | 9.5 | 18.4 | 26.2 | 11.0 |
| 30.3 to 32.2 | 0.7 | 3.3 | 9.3 | 18.5 | 26.3 | 11.1 |
| 32.2 to 34.1 | 0.7 | 3.3 | 9.0 | 16.9 | 24.5 | 10.1 |
| 34.1 to 36.0 | 0.1 | 0.5 | 1.6 | 3.0 | 4.5 | 1.8 |
| 37.9 to 39.8 | 0.2 | 1.2 | 3.3 | 6.5 | 7.9 | 3.7 |
| 39.8 to 41.7 | 0.3 | 1.5 | 3.8 | 6.3 | 9.2 | 4.1 |
| 41.7 to 43.6 | 0.3 | 2.1 | 5.6 | 9.5 | 14.2 | 5.9 |
| 43.6 to 45.5 | 0.3 | 1.9 | 4.9 | 8.5 | 13.0 | 5.3 |
| 49.2 to 51.1 | 0.1 | 0.4 | 1.3 | 3.0 | 3.9 | 1.5 |
| 51.1 to 53.0 | 0.3 | 2.3 | 5.9 | 9.9 | 14.5 | 5.8 |
| 53.0 to 54.9 | 0.0 | 0.2 | 0.5 | 1.0 | 1.5 | 0.6 |
| 54.9 to 56.8 | 0.1 | 1.0 | 2.3 | 3.9 | 7.9 | 2.7 |
| 56.8 to 58.7 | 0.4 | 2.6 | 6.9 | 10.8 | 18.6 | 6.7 |
| 58.7 to 60.6 | 0.2 | 1.5 | 4.5 | 7.7 | 11.5 | 4.5 |
| 60.6 to 62.5 | 0.1 | 0.5 | 1.5 | 2.3 | 4.3 | 1.5 |
| 62.5 to 64.4 | 0.4 | 2.1 | 5.6 | 9.4 | 15.1 | 5.4 |
| 64.4 to 66.3 | 0.5 | 2.2 | 6.7 | 11.0 | 17.3 | 6.4 |
| 70.1 to 72.0 | 0.9 | 4.0 | 11.0 | 18.3 | 28.8 | 10.3 |
| 72.0 to 73.9 | 0.0 | 0.3 | 1.0 | 1.6 | 2.4 | 0.8 |

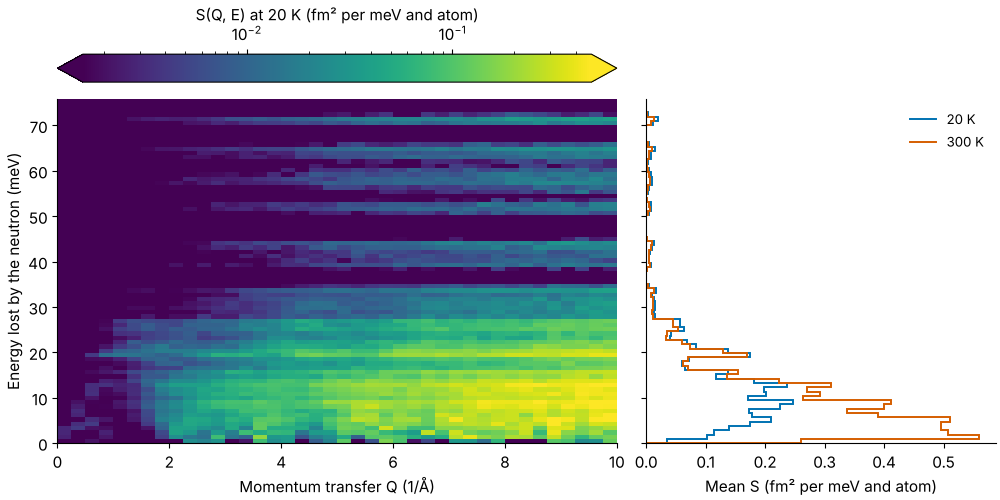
The coherent one-phonon scattering by a powder of ordering F1-431 at 20 K (left, on a logarithmic scale), and its mean over Q from 2 to 10 1/Å at two temperatures (right). The speckle comes from sampling 100 vectors in each shell of Q.

These are the peaks of the mean spectrum at 20 K. A peak is a bin, 0.95 meV wide, that stands over three combined standard errors above the dip between it and any higher one. The search starts after the first bin that lies wholly above 0.1 THz, and at most the ten highest are listed.

| Energy (meV) | THz | S (fm² per meV and atom) | Standard error of S over ten batches of directions |
| --- | --- | --- | --- |
| 5.2 | 1.26 | 0.2106 | ±0.0079 |
| 9.0 | 2.18 | 0.2474 | ±0.0043 |
| 12.8 | 3.09 | 0.2367 | ±0.0050 |
| 15.6 | 3.78 | 0.1374 | ±0.0031 |
| 19.4 | 4.69 | 0.1753 | ±0.0034 |
| 25.1 | 6.07 | 0.0638 | ±0.0013 |
| 29.8 | 7.21 | 0.0154 | ±0.0004 |
| 33.6 | 8.13 | 0.0171 | ±0.0004 |
| 64.9 | 15.69 | 0.0145 | ±0.0004 |
| 71.5 | 17.29 | 0.0196 | ±0.0004 |

## Ordering F1-1

The phonons are the learned potential's, from a supercell of 1680 atoms. In each of 40 shells of Q, 0.25 1/Å thick, 100 vectors were drawn at random. The table gives S(Q, E) in thousandths of fm² per meV and atom, averaged over ranges of Q in 1/Å. Empty rows are skipped. Below the optical modes the scattering comes from few of the vectors, and is the least sure. Warming fills the low modes, but its thermal factor also weakens every one-phonon line, so the warm spectrum can lie under the cold one at high energies.

| Energy (meV) | 20 K, Q 0 to 2 | 20 K, Q 2 to 4 | 20 K, Q 4 to 6 | 20 K, Q 6 to 8 | 20 K, Q 8 to 10 | 300 K, Q 2 to 10 |
| --- | --- | --- | --- | --- | --- | --- |
| 0.0 to 1.9 | 1.1 | 28.1 | 53.8 | 86.3 | 141.3 | 428.7 |
| 1.9 to 3.8 | 3.3 | 48.4 | 111.2 | 195.2 | 277.0 | 565.4 |
| 3.8 to 5.7 | 4.1 | 58.9 | 131.7 | 240.4 | 355.0 | 501.5 |
| 5.7 to 7.6 | 3.9 | 55.2 | 121.6 | 223.3 | 320.9 | 364.4 |
| 7.6 to 9.4 | 4.4 | 72.4 | 164.4 | 274.7 | 440.5 | 396.8 |
| 9.4 to 11.3 | 3.4 | 49.4 | 114.5 | 211.2 | 327.9 | 258.4 |
| 11.3 to 13.2 | 5.8 | 63.6 | 156.9 | 277.4 | 437.6 | 310.6 |
| 13.2 to 15.1 | 3.3 | 35.9 | 95.1 | 173.2 | 260.8 | 167.9 |
| 15.1 to 17.0 | 3.0 | 27.8 | 69.6 | 131.9 | 187.3 | 114.7 |
| 17.0 to 18.9 | 1.5 | 9.4 | 24.1 | 46.3 | 69.6 | 37.1 |
| 18.9 to 20.8 | 8.2 | 36.5 | 105.6 | 199.3 | 293.3 | 150.1 |
| 20.8 to 22.7 | 5.6 | 23.2 | 62.9 | 125.1 | 185.6 | 86.7 |
| 22.7 to 24.6 | 2.0 | 8.9 | 24.5 | 46.3 | 73.7 | 30.8 |
| 24.6 to 26.4 | 3.0 | 11.8 | 36.3 | 68.1 | 98.2 | 43.0 |
| 26.4 to 28.3 | 2.4 | 10.5 | 29.3 | 56.2 | 83.0 | 34.5 |
| 28.3 to 30.2 | 0.7 | 2.9 | 8.3 | 17.6 | 22.7 | 9.6 |
| 30.2 to 32.1 | 0.8 | 3.4 | 9.9 | 18.7 | 26.9 | 10.7 |
| 32.1 to 34.0 | 0.4 | 1.5 | 4.1 | 8.5 | 11.5 | 4.6 |
| 34.0 to 35.9 | 0.3 | 1.3 | 3.9 | 7.4 | 10.2 | 3.8 |
| 37.8 to 39.7 | 0.0 | 0.1 | 0.3 | 0.6 | 0.7 | 0.3 |
| 39.7 to 41.5 | 0.2 | 1.4 | 3.9 | 6.6 | 10.5 | 4.2 |
| 41.5 to 43.4 | 0.2 | 1.9 | 4.4 | 7.6 | 11.3 | 4.7 |
| 43.4 to 45.3 | 0.2 | 1.3 | 3.1 | 5.6 | 8.9 | 3.5 |
| 45.3 to 47.2 | 0.4 | 2.1 | 6.2 | 10.5 | 15.9 | 6.2 |
| 49.1 to 51.0 | 0.2 | 1.6 | 3.9 | 6.9 | 10.8 | 4.1 |
| 51.0 to 52.9 | 0.2 | 1.4 | 3.8 | 6.6 | 9.6 | 3.8 |
| 54.8 to 56.7 | 0.0 | 0.2 | 0.9 | 1.0 | 1.5 | 0.7 |
| 56.7 to 58.5 | 0.5 | 3.4 | 9.6 | 15.6 | 24.8 | 9.3 |
| 58.5 to 60.4 | 0.3 | 1.8 | 4.7 | 7.9 | 13.0 | 4.7 |
| 60.4 to 62.3 | 0.3 | 1.8 | 4.9 | 8.3 | 12.9 | 4.8 |
| 62.3 to 64.2 | 0.3 | 1.5 | 4.4 | 8.1 | 10.4 | 4.2 |
| 64.2 to 66.1 | 0.3 | 1.3 | 3.4 | 5.6 | 8.4 | 3.2 |
| 69.9 to 71.8 | 0.4 | 2.2 | 6.0 | 10.4 | 16.5 | 5.4 |
| 71.8 to 73.7 | 0.5 | 2.2 | 5.9 | 9.2 | 16.2 | 5.7 |

These are the peaks of the mean spectrum at 20 K. A peak is a bin, 0.94 meV wide, that stands over three combined standard errors above the dip between it and any higher one. The search starts after the first bin that lies wholly above 0.1 THz, and at most the ten highest are listed.

| Energy (meV) | THz | S (fm² per meV and atom) | Standard error of S over ten batches of directions |
| --- | --- | --- | --- |
| 9.0 | 2.17 | 0.2671 | ±0.0055 |
| 12.7 | 3.08 | 0.2641 | ±0.0046 |
| 15.6 | 3.77 | 0.1374 | ±0.0029 |
| 20.3 | 4.91 | 0.1669 | ±0.0031 |
| 26.9 | 6.51 | 0.0673 | ±0.0019 |
| 30.7 | 7.42 | 0.0152 | ±0.0004 |
| 35.4 | 8.56 | 0.0112 | ±0.0003 |
| 45.8 | 11.07 | 0.0130 | ±0.0002 |
| 58.1 | 14.04 | 0.0194 | ±0.0006 |
| 72.2 | 17.47 | 0.0168 | ±0.0004 |

## Limits

As a test, six supercells were drawn from the harmonic phonons' own distribution of displacements, with zero-point motion. This is the rms force that the harmonic constants miss in them, as a share of the whole, at the first of 100, 300 and 600 K where it passes 40%. The test's supercell is smaller than the phonons', and has harmonic constants of its own. A large share need not shift an element's mean frequency much.

| T (K) | All atoms of ordering F1-431 | O | Fe | Co | Zn | Br |
| --- | --- | --- | --- | --- | --- | --- |
| 600 | 44% | 36% | 44% | 47% | 49% | 43% |

| T (K) | All atoms of ordering F1-1 | O | Fe | Co | Zn | Br |
| --- | --- | --- | --- | --- | --- | --- |
| 300 | 40% | 36% | 32% | 37% | 51% | 38% |
| 600 | 48% | 39% | 43% | 45% | 57% | 48% |

The bars cover the sampling alone. Incoherent scattering, absorption, scattering by several phonons and the modes' widths are left out, as is which Q and E an instrument can reach. In ordering F1-431 44% of the rms force at 600 K isn't harmonic, so its values at that temperature and above are rough. In ordering F1-1 48% of the rms force at 600 K isn't harmonic, so its values at that temperature and above are rough. For Zn in ordering F1-1 51% of the rms force isn't harmonic at 300 K, so that element's motion is rough from there. No separate long-range electric term is added to the phonons, so the splitting of longitudinal from transverse optical modes is missing at Γ and rough near it. The potential has no spins, and magnetic scattering is left out.
